# The electronic structure of CaCu5P4O16, state by state (part 2 of 2)

The nominal charges in CaCu5P4O16 are Ca +2, Cu +2, P +5 and O -2. A search with a learned interatomic potential found its low states, of which a few were chosen to stand for the rest. The states were relaxed in DFT (VASP 6.6.1, r²SCAN+rVV10, PAW, a cutoff of 600 eV, no spin-orbit coupling and no U), keeping their symmetry. They were picked by the potential's energies, as the lowest states of the close polymorphs and of some unlike ones, with samples of the orderings, so some low states are left out. The relaxations used a coarser k-mesh than the final energies and bands. Spins started parallel, so other magnetic orders weren't tried here. A structure is given by its space group, its conventional cell in Å and degrees, and one atom of each site, with its Wyckoff position and fractional coordinates. Wave vectors and meshes refer to the primitive cell that was calculated, which isn't always the one printed. An atom's neighbours are those within 1.2 times the distance of its nearest, with each distance scaled by the two atoms' covalent radii, and any within the sum of those radii.

F3-3, an ordering of polymorph F3, has 52 atoms in the cell that was calculated.
Its relaxation, from the learned potential's structure, with the volume in Å³/atom, the pressure in GPa, the largest force in eV/Å and the energy in meV/atom above the last step's:
10.896 +0.59 0.303 +0.02
10.869 -0.05 0.115 -0.58
10.866 -0.03 0.038 -0.62
10.866 +0.01 0.070 -0.01
10.878 -0.04 0.060 -0.02
10.872 -0.05 0.055 -0.02
10.878 -0.03 0.059 +0.01
10.871 -0.06 0.038 0.00
Relaxed:
P1; a 4.873, b 5.277, c 23.576, α 86.0, β 87.6, γ 69.2
Ca 0.821 0.903 0.170
Ca 0.206 0.977 0.831
Cu 0.752 0.108 0.425
Cu 0.260 0.133 0.337
Cu 0.522 0.532 0.260
Cu 0.968 0.155 0.997
Cu 0.205 0.446 0.081
Cu 0.734 0.851 0.915
Cu 0.493 0.378 0.739
Cu 0.759 0.775 0.665
Cu 0.011 0.452 0.501
Cu 0.269 0.797 0.576
P 0.405 0.712 0.445
P 0.157 0.252 0.205
P 0.914 0.744 0.318
P 0.587 0.892 0.052
P 0.353 0.420 0.943
P 0.108 0.160 0.684
P 0.869 0.606 0.798
P 0.616 0.193 0.557
O 0.303 0.282 0.260
O 0.210 0.980 0.413
O 0.713 0.995 0.350
O 0.208 0.789 0.303
O 0.949 0.479 0.351
O 0.750 0.915 0.994
O 0.300 0.974 0.181
O 0.830 0.290 0.214
O 0.761 0.754 0.261
O 0.441 0.465 0.412
O 0.284 0.876 0.043
O 0.695 0.744 0.461
O 0.197 0.476 0.163
O 0.781 0.645 0.087
O 0.577 0.144 0.083
O 0.187 0.392 0.000
O 0.267 0.145 0.740
O 0.167 0.684 0.910
O 0.716 0.865 0.832
O 0.178 0.612 0.785
O 0.841 0.366 0.832
O 0.790 0.215 0.500
O 0.307 0.910 0.651
O 0.815 0.115 0.699
O 0.701 0.634 0.741
O 0.372 0.172 0.910
O 0.326 0.161 0.541
O 0.653 0.439 0.955
O 0.071 0.427 0.651
O 0.811 0.925 0.589
O 0.580 0.440 0.590
O 0.231 0.690 0.501
Ca has 6 or 7 O at 2.19–2.52 Å; Cu has 4 or 5 O at 1.92–2.14 Å; P has 4 O at 1.50–1.57 Å.
By those neighbours, the Ca polyhedra share corners with one another and form isolated groups and chains; the Cu polyhedra share corners with one another and form isolated groups and sheets; no two P share an anion. All the bonds between cations and anions together form a three-dimensional network.

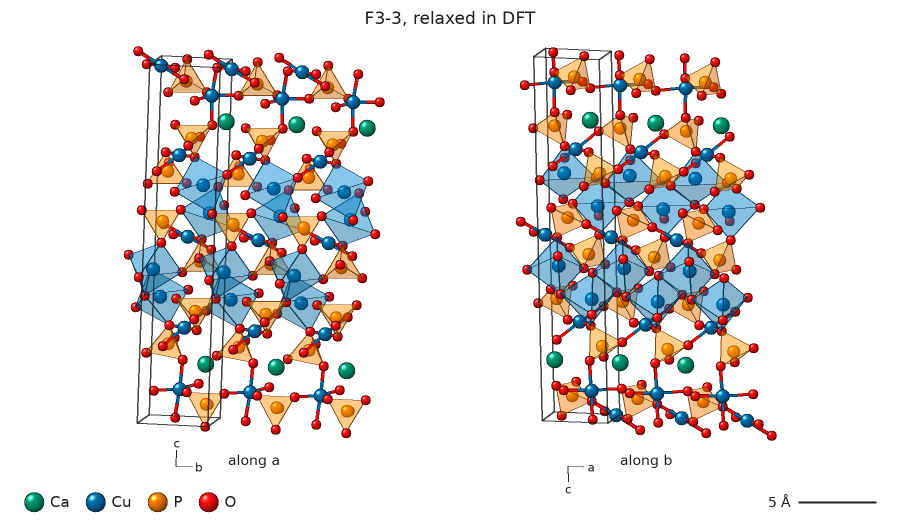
F3-3, relaxed in DFT, seen along a (left) and along b (right), with its conventional cell outlined. Polyhedra are drawn round Cu and P where four to nine neighbours enclose it, and the bonds of Ca are left out.

Volume 10.87 Å³/atom. Energy +2.5 meV/atom above DFT's lowest, where the learned potential had +7.3 above its own lowest of these.
On the final k-mesh, 5×5×1, the largest force is 0.040 eV/Å.
The gap is 0.56 eV, and the smallest direct one 0.68 eV.
The valence top lies at k = (0.400, 0.000, 0.000) in the calculated cell's axes in the down spin, and is 64% Cu d and 34% O p. Its inverse masses along x, y and z are 0.16, 0.03 and 0.00 per electron mass.
The conduction bottom lies at k = (0.200, 0.200, 0.000) in the calculated cell's axes in the down spin, and is 78% Cu d, 16% O p and 3% O s. Its inverse masses along x, y and z are 0.26, 0.23 and 0.00 per electron mass.
The net moment's size is 10.00 μB for the 52 atoms, with O 0.01 to 0.14 and Cu 0.66 to 0.71 in the atoms' spheres.
The relaxation and the bands in r²SCAN+rVV10 took 13358 s on 16 CPU cores (Intel(R) Xeon(R) Processor), not counting earlier runs of it.
The density of states per eV and atom, smeared by 0.1 eV, against the energy in eV from the valence top. An orbital's share counts only what lies in the atoms' spheres. Energies with no states are left out. Columns: total, O p, Ca d, Cu d, up, down.
-8.0: 0.09 0.05 0.00 0.00 0.06 0.03
-7.8: 0.16 0.08 0.00 0.01 0.11 0.05
-7.6: 0.30 0.15 0.00 0.03 0.23 0.07
-7.4: 0.44 0.23 0.00 0.03 0.23 0.21
-7.2: 0.50 0.26 0.00 0.04 0.25 0.25
-7.0: 0.52 0.27 0.00 0.04 0.30 0.22
-6.8: 0.60 0.31 0.00 0.05 0.31 0.29
-6.6: 0.60 0.31 0.00 0.04 0.29 0.31
-6.4: 0.54 0.28 0.00 0.05 0.27 0.27
-6.2: 0.47 0.24 0.00 0.04 0.23 0.24
-6.0: 0.36 0.19 0.00 0.03 0.13 0.22
-5.8: 0.34 0.17 0.00 0.05 0.18 0.16
-5.6: 0.33 0.17 0.00 0.06 0.25 0.08
-5.4: 0.38 0.20 0.00 0.06 0.22 0.15
-5.2: 0.47 0.25 0.00 0.07 0.26 0.22
-5.0: 0.55 0.29 0.00 0.09 0.32 0.24
-4.8: 0.65 0.35 0.00 0.10 0.34 0.31
-4.6: 0.69 0.38 0.00 0.10 0.32 0.37
-4.4: 0.66 0.36 0.00 0.10 0.31 0.35
-4.2: 0.74 0.40 0.00 0.12 0.35 0.38
-4.0: 0.69 0.37 0.00 0.13 0.35 0.34
-3.8: 0.67 0.35 0.00 0.14 0.31 0.36
-3.6: 0.67 0.34 0.00 0.17 0.34 0.33
-3.4: 0.69 0.33 0.00 0.20 0.39 0.30
-3.2: 0.76 0.34 0.00 0.27 0.41 0.35
-3.0: 0.86 0.35 0.00 0.35 0.46 0.40
-2.8: 0.92 0.35 0.00 0.40 0.50 0.42
-2.6: 0.99 0.34 0.00 0.49 0.54 0.45
-2.4: 1.02 0.31 0.00 0.55 0.60 0.41
-2.2: 1.08 0.33 0.00 0.60 0.66 0.41
-2.0: 1.14 0.37 0.00 0.61 0.62 0.52
-1.8: 1.23 0.39 0.00 0.67 0.58 0.65
-1.6: 1.20 0.39 0.00 0.65 0.53 0.67
-1.4: 0.94 0.33 0.00 0.48 0.42 0.52
-1.2: 0.77 0.28 0.00 0.39 0.35 0.42
-1.0: 0.69 0.24 0.00 0.36 0.33 0.36
-0.8: 0.53 0.20 0.00 0.26 0.32 0.21
-0.6: 0.43 0.15 0.00 0.23 0.23 0.19
-0.4: 0.43 0.15 0.00 0.23 0.19 0.24
-0.2: 0.33 0.11 0.00 0.19 0.10 0.23
0.0: 0.11 0.04 0.00 0.06 0.03 0.08
0.4: 0.01 0.00 0.00 0.01 0.00 0.01
0.6: 0.07 0.01 0.00 0.05 0.00 0.07
0.8: 0.07 0.01 0.00 0.05 0.00 0.07
1.0: 0.11 0.02 0.00 0.08 0.00 0.11
1.2: 0.20 0.04 0.00 0.14 0.00 0.20
1.4: 0.18 0.04 0.00 0.12 0.00 0.18
1.6: 0.20 0.05 0.00 0.13 0.00 0.20
1.8: 0.09 0.02 0.00 0.06 0.00 0.09
2.0: 0.02 0.01 0.00 0.01 0.00 0.02
4.4: 0.01 0.00 0.00 0.00 0.01 0.00
4.6: 0.03 0.00 0.00 0.00 0.01 0.01
4.8: 0.02 0.00 0.00 0.00 0.00 0.01
5.0: 0.02 0.00 0.00 0.00 0.01 0.00
5.2: 0.06 0.01 0.00 0.00 0.04 0.02
5.4: 0.06 0.01 0.00 0.00 0.02 0.04
5.6: 0.05 0.01 0.00 0.00 0.03 0.02
5.8: 0.12 0.01 0.01 0.00 0.07 0.05
6.0: 0.16 0.02 0.02 0.00 0.08 0.08
6.2: 0.16 0.02 0.03 0.00 0.08 0.08
6.4: 0.26 0.02 0.07 0.00 0.13 0.12
6.6: 0.28 0.03 0.09 0.00 0.14 0.14
6.8: 0.31 0.03 0.09 0.00 0.16 0.15
7.0: 0.33 0.03 0.09 0.01 0.17 0.16
7.2: 0.33 0.03 0.08 0.01 0.17 0.16
7.4: 0.37 0.04 0.09 0.01 0.19 0.18
7.6: 0.34 0.03 0.08 0.00 0.16 0.18
7.8: 0.34 0.03 0.08 0.00 0.17 0.16
8.0: 0.39 0.04 0.10 0.00 0.20 0.19
8.2: 0.40 0.04 0.10 0.01 0.20 0.19
8.4: 0.39 0.05 0.08 0.01 0.19 0.19
8.6: 0.38 0.05 0.07 0.01 0.19 0.19
8.8: 0.34 0.05 0.04 0.00 0.17 0.17
9.0: 0.39 0.06 0.04 0.01 0.20 0.19
9.2: 0.43 0.08 0.03 0.01 0.22 0.21
9.4: 0.45 0.09 0.03 0.01 0.23 0.22
9.6: 0.51 0.10 0.03 0.01 0.26 0.24
9.8: 0.51 0.10 0.03 0.01 0.25 0.26
10.0: 0.49 0.10 0.03 0.01 0.25 0.25
10.2: 0.48 0.10 0.02 0.01 0.24 0.24
10.4: 0.46 0.10 0.02 0.01 0.23 0.23

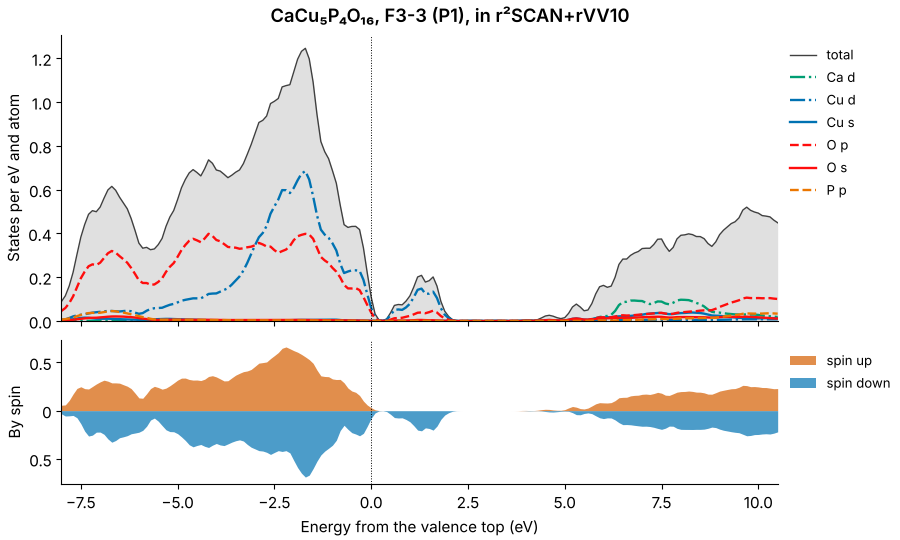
Density of states of F3-3, smeared by 0.1 eV. The gap on the k-mesh is 0.56 eV. The valence top has most weight on Cu d, and the conduction bottom on Cu d. No bands along a path were calculated for this cell of 52 atoms.

F3-6, an ordering of polymorph F3, has 52 atoms in the cell that was calculated.
Its relaxation, from the learned potential's structure, with the volume in Å³/atom, the pressure in GPa, the largest force in eV/Å and the energy in meV/atom above the last step's:
11.044 +0.59 0.284 +1.28
11.010 -0.09 0.106 +0.63
11.003 +0.02 0.046 +0.49
11.010 -0.01 0.012 +0.47
11.010 -0.01 0.108 0.00
11.004 -0.01 0.111 +0.06
11.002 -0.22 0.042 +0.02
10.942 +0.41 0.257 +0.24
10.984 +0.17 0.036 +0.01
10.988 -0.07 0.022 0.00
Relaxed:
P1; a 4.830, b 5.283, c 23.888, α 88.2, β 88.5, γ 69.7
Ca 0.249 0.184 0.345
Ca 0.811 0.942 0.163
Cu 0.778 0.070 0.429
Cu 0.517 0.583 0.252
Cu 0.963 0.172 0.992
Cu 0.202 0.477 0.074
Cu 0.730 0.852 0.913
Cu 0.268 0.073 0.828
Cu 0.486 0.371 0.741
Cu 0.768 0.737 0.669
Cu 0.011 0.396 0.510
Cu 0.277 0.748 0.583
P 0.402 0.648 0.453
P 0.149 0.304 0.196
P 0.906 0.801 0.313
P 0.581 0.917 0.046
P 0.344 0.434 0.938
P 0.114 0.127 0.690
P 0.873 0.597 0.798
P 0.623 0.143 0.563
O 0.287 0.342 0.251
O 0.214 0.905 0.422
O 0.758 0.063 0.347
O 0.221 0.804 0.301
O 0.880 0.565 0.346
O 0.744 0.932 0.990
O 0.287 0.020 0.174
O 0.816 0.350 0.204
O 0.746 0.827 0.257
O 0.421 0.393 0.422
O 0.275 0.899 0.037
O 0.703 0.670 0.466
O 0.194 0.518 0.155
O 0.774 0.675 0.081
O 0.572 0.172 0.078
O 0.185 0.406 0.994
O 0.279 0.121 0.746
O 0.158 0.688 0.906
O 0.673 0.836 0.834
O 0.169 0.629 0.786
O 0.889 0.335 0.830
O 0.796 0.154 0.507
O 0.313 0.873 0.658
O 0.815 0.092 0.704
O 0.707 0.607 0.743
O 0.365 0.173 0.905
O 0.328 0.110 0.549
O 0.650 0.447 0.949
O 0.091 0.387 0.659
O 0.818 0.880 0.594
O 0.595 0.394 0.595
O 0.237 0.629 0.510
Ca has 6 or 7 O at 2.18–2.50 Å; Cu has 4 or 5 O at 1.87–2.16 Å; P has 4 O at 1.50–1.57 Å.
By those neighbours, the Ca polyhedra share corners with one another and form isolated groups and chains; the Cu polyhedra share corners and edges with one another and form isolated groups and sheets; no two P share an anion. All the bonds between cations and anions together form a three-dimensional network.

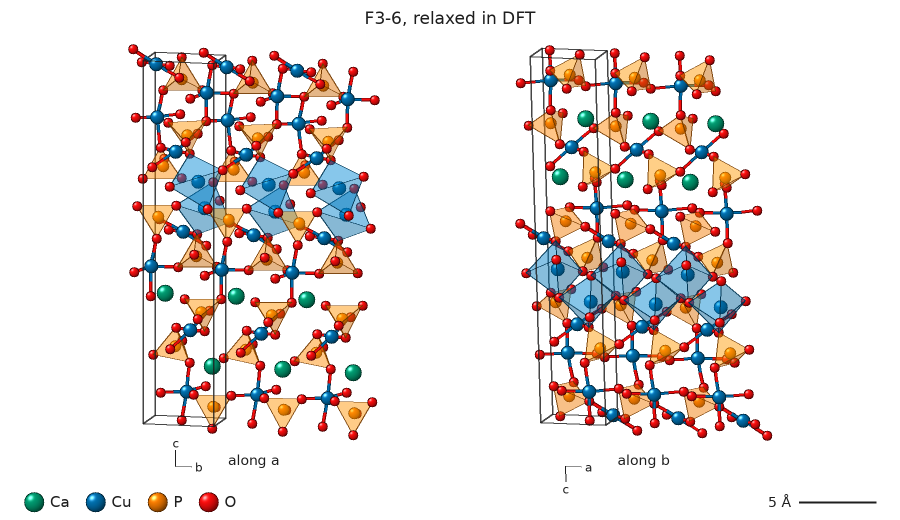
F3-6, relaxed in DFT, seen along a (left) and along b (right), with its conventional cell outlined. Polyhedra are drawn round Cu and P where four to nine neighbours enclose it, and the bonds of Ca are left out.

Volume 10.99 Å³/atom. Energy +6.7 meV/atom above DFT's lowest, where the learned potential had +12.4 above its own lowest of these.
On the final k-mesh, 5×5×1, the largest force is 0.064 eV/Å.
The gap is 1.02 eV, and the smallest direct one 1.15 eV.
The valence top lies at k = (0.000, 0.000, 0.000) in the calculated cell's axes in the up spin, and is 59% O p and 40% Cu d. Its inverse masses along x, y and z are 0.24, 0.46 and -0.01 per electron mass.
The conduction bottom lies at k = (0.200, 0.200, 0.000) in the calculated cell's axes in the down spin, and is 80% Cu d, 13% O p and 4% O s. Its inverse masses along x, y and z are 0.05, 0.28 and 0.02 per electron mass.
The net moment's size is 6.00 μB for the 52 atoms, with O -0.08 to 0.14 and Cu -0.67 to 0.70 in the atoms' spheres.
The relaxation and the bands in r²SCAN+rVV10 took 24991 s on 16 CPU cores (AMD EPYC).
The density of states per eV and atom, smeared by 0.1 eV, against the energy in eV from the valence top. An orbital's share counts only what lies in the atoms' spheres. Energies with no states are left out. Columns: total, O p, Ca d, Cu d, up, down.
-7.8: 0.06 0.03 0.00 0.00 0.05 0.00
-7.6: 0.18 0.10 0.00 0.01 0.12 0.07
-7.4: 0.28 0.15 0.00 0.02 0.15 0.14
-7.2: 0.40 0.20 0.00 0.04 0.26 0.14
-7.0: 0.54 0.27 0.00 0.05 0.29 0.25
-6.8: 0.58 0.30 0.00 0.05 0.27 0.31
-6.6: 0.58 0.30 0.00 0.05 0.28 0.30
-6.4: 0.53 0.28 0.00 0.04 0.24 0.29
-6.2: 0.49 0.26 0.00 0.03 0.24 0.25
-6.0: 0.44 0.23 0.00 0.03 0.21 0.24
-5.8: 0.42 0.22 0.00 0.05 0.23 0.19
-5.6: 0.35 0.18 0.00 0.05 0.23 0.13
-5.4: 0.36 0.18 0.00 0.05 0.23 0.13
-5.2: 0.33 0.17 0.00 0.05 0.21 0.12
-5.0: 0.44 0.23 0.00 0.07 0.23 0.21
-4.8: 0.59 0.31 0.00 0.10 0.27 0.33
-4.6: 0.60 0.32 0.00 0.09 0.26 0.34
-4.4: 0.64 0.34 0.00 0.10 0.31 0.33
-4.2: 0.68 0.36 0.00 0.11 0.34 0.34
-4.0: 0.67 0.36 0.00 0.11 0.33 0.34
-3.8: 0.65 0.35 0.00 0.12 0.32 0.34
-3.6: 0.66 0.34 0.00 0.14 0.32 0.34
-3.4: 0.67 0.34 0.00 0.16 0.36 0.31
-3.2: 0.75 0.36 0.00 0.22 0.40 0.35
-3.0: 0.80 0.37 0.00 0.26 0.41 0.39
-2.8: 0.85 0.37 0.00 0.30 0.43 0.41
-2.6: 0.88 0.35 0.00 0.37 0.46 0.42
-2.4: 0.99 0.32 0.00 0.52 0.59 0.40
-2.2: 1.06 0.32 0.00 0.59 0.62 0.44
-2.0: 1.16 0.33 0.00 0.67 0.61 0.56
-1.8: 1.21 0.35 0.00 0.70 0.60 0.61
-1.6: 1.17 0.37 0.00 0.65 0.58 0.59
-1.4: 1.13 0.39 0.00 0.59 0.56 0.57
-1.2: 1.10 0.40 0.00 0.55 0.53 0.58
-1.0: 0.97 0.38 0.00 0.46 0.46 0.51
-0.8: 0.80 0.30 0.00 0.39 0.39 0.41
-0.6: 0.67 0.24 0.00 0.34 0.31 0.36
-0.4: 0.41 0.16 0.00 0.20 0.20 0.22
-0.2: 0.34 0.14 0.00 0.16 0.15 0.19
0.0: 0.10 0.04 0.00 0.05 0.05 0.05
1.0: 0.06 0.01 0.00 0.04 0.00 0.06
1.2: 0.18 0.03 0.00 0.13 0.00 0.18
1.4: 0.25 0.05 0.00 0.17 0.06 0.19
1.6: 0.20 0.05 0.00 0.13 0.04 0.16
1.8: 0.22 0.05 0.00 0.15 0.07 0.15
2.0: 0.05 0.01 0.00 0.03 0.02 0.03
4.4: 0.01 0.00 0.00 0.00 0.00 0.00
4.8: 0.02 0.00 0.00 0.00 0.01 0.00
5.0: 0.03 0.00 0.00 0.00 0.01 0.02
5.2: 0.03 0.00 0.00 0.00 0.01 0.01
5.4: 0.03 0.00 0.00 0.00 0.02 0.02
5.6: 0.05 0.01 0.00 0.00 0.02 0.02
5.8: 0.04 0.01 0.00 0.00 0.02 0.02
6.0: 0.06 0.01 0.00 0.00 0.04 0.02
6.2: 0.13 0.02 0.01 0.00 0.06 0.06
6.4: 0.16 0.02 0.01 0.01 0.08 0.08
6.6: 0.21 0.02 0.04 0.01 0.11 0.10
6.8: 0.31 0.03 0.08 0.01 0.15 0.16
7.0: 0.37 0.03 0.10 0.01 0.19 0.19
7.2: 0.36 0.04 0.08 0.01 0.19 0.17
7.4: 0.41 0.04 0.09 0.01 0.20 0.20
7.6: 0.36 0.03 0.08 0.01 0.17 0.19
7.8: 0.33 0.03 0.08 0.00 0.17 0.17
8.0: 0.32 0.03 0.08 0.00 0.17 0.15
8.2: 0.36 0.04 0.08 0.01 0.19 0.17
8.4: 0.36 0.04 0.09 0.00 0.18 0.19
8.6: 0.37 0.04 0.10 0.00 0.18 0.19
8.8: 0.41 0.05 0.10 0.00 0.21 0.21
9.0: 0.38 0.05 0.07 0.00 0.19 0.18
9.2: 0.37 0.06 0.05 0.01 0.19 0.19
9.4: 0.35 0.06 0.03 0.00 0.17 0.17
9.6: 0.41 0.08 0.03 0.01 0.21 0.19
9.8: 0.50 0.10 0.03 0.01 0.26 0.25
10.0: 0.50 0.10 0.03 0.01 0.25 0.25
10.2: 0.54 0.11 0.03 0.01 0.27 0.27
10.4: 0.56 0.12 0.03 0.01 0.28 0.28
10.6: 0.53 0.11 0.03 0.01 0.26 0.26

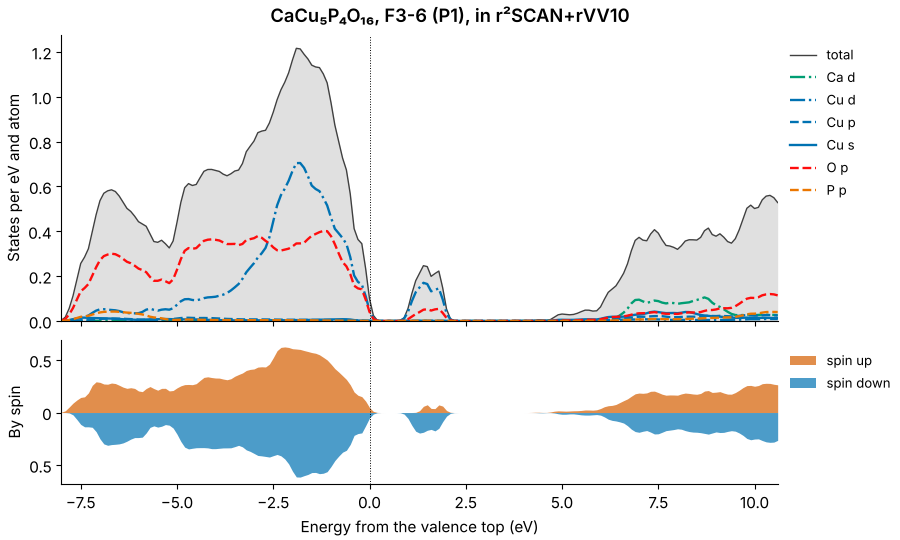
Density of states of F3-6, smeared by 0.1 eV. The gap on the k-mesh is 1.02 eV. The valence top has most weight on O p, and the conduction bottom on Cu d. No bands along a path were calculated for this cell of 52 atoms.

S29, an ordered state, has 52 atoms in the cell that was calculated.
Its relaxation, from the learned potential's structure, with the volume in Å³/atom, the pressure in GPa, the largest force in eV/Å and the energy in meV/atom above the last step's:
11.173 +0.52 0.276 +0.70
10.962 +1.70 0.289 +1.15
11.103 +0.03 0.032 0.00
Relaxed:
P-1; a 5.335, b 7.225, c 15.594, α 100.4, β 90.7, γ 102.1
Ca 2i 0.311 0.834 0.075
Cu 2i 0.279 0.568 0.372
Cu 2i 0.240 0.970 0.388
Cu 2i 0.760 0.265 0.381
Cu 2i 0.843 0.129 0.159
Cu 2i 0.697 0.514 0.142
P 2i 0.204 0.313 0.026
P 2i 0.828 0.687 0.480
P 2i 0.688 0.846 0.278
P 2i 0.339 0.223 0.241
O 2i 0.094 0.755 0.442
O 2i 0.939 0.264 0.067
O 2i 0.825 0.681 0.256
O 2i 0.199 0.386 0.261
O 2i 0.365 0.503 0.078
O 2i 0.099 0.375 0.433
O 2i 0.883 0.665 0.067
O 2i 0.661 0.513 0.419
O 2i 0.593 0.290 0.196
O 2i 0.425 0.782 0.318
O 2i 0.346 0.149 0.018
O 2i 0.685 0.848 0.500
O 2i 0.859 0.017 0.341
O 2i 0.621 0.914 0.193
O 2i 0.422 0.161 0.325
O 2i 0.163 0.051 0.181
Ca has 7 O at 2.34–2.56 Å; Cu has 4 or 5 O at 1.90–2.29 Å; P has 4 O at 1.51–1.57 Å.
By those neighbours, the Ca polyhedra share edges with one another and form isolated groups; the Cu polyhedra share corners and edges with one another and form isolated groups and sheets; no two P share an anion. All the bonds between cations and anions together form a three-dimensional network.

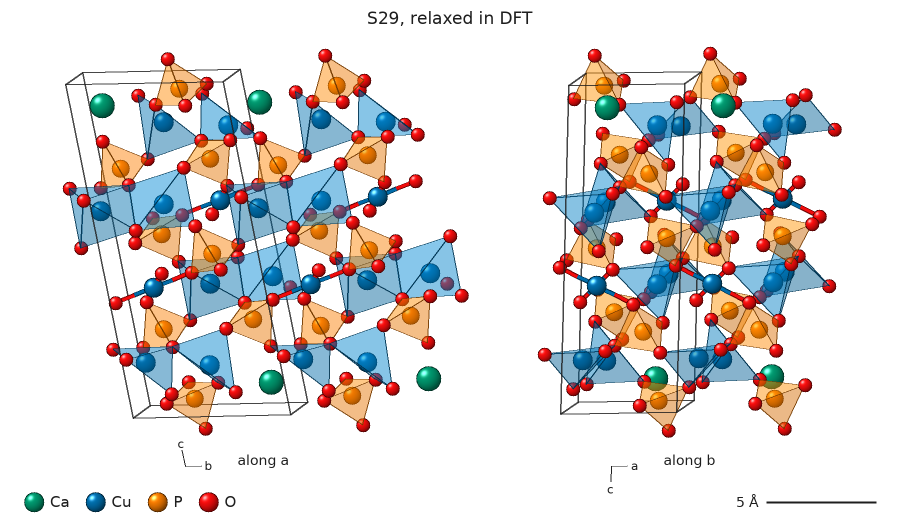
S29, relaxed in DFT, seen along a (left) and along b (right), with its conventional cell outlined. Polyhedra are drawn round Cu and P where four to nine neighbours enclose it, and the bonds of Ca are left out.

Volume 11.10 Å³/atom. Energy +7.0 meV/atom above DFT's lowest, where the learned potential had +6.8 above its own lowest of these.
On the final k-mesh, 5×4×2, the largest force is 0.033 eV/Å.
The gap is 0.95 eV, and the smallest direct one 0.97 eV.
The valence top lies at k = (-0.200, 0.250, 0.500) in the calculated cell's axes in the up spin, and is 57% O p and 41% Cu d. Its inverse masses along x, y and z are 0.41, 0.54 and 0.15 per electron mass.
The conduction bottom lies at k = (0.000, 0.500, 0.000) in the calculated cell's axes in the down spin, and is 82% Cu d, 12% O p and 3% O s. Its inverse masses along x, y and z are 0.13, 0.29 and 0.45 per electron mass.
The net moment's size is 10.00 μB for the 52 atoms, with O 0.00 to 0.13 and Cu 0.66 to 0.71 in the atoms' spheres.
The relaxation and the bands in r²SCAN+rVV10 took 8031 s on 16 CPU cores (Intel(R) Xeon(R) Processor @ 2.80GHz), not counting earlier runs of it.
The density of states per eV and atom, smeared by 0.1 eV, against the energy in eV from the valence top. An orbital's share counts only what lies in the atoms' spheres. Energies with no states are left out. Columns: total, O p, Ca d, Cu d, up, down.
-7.8: 0.02 0.01 0.00 0.00 0.02 0.00
-7.6: 0.17 0.09 0.00 0.01 0.15 0.02
-7.4: 0.33 0.17 0.00 0.02 0.19 0.14
-7.2: 0.42 0.21 0.00 0.03 0.24 0.18
-7.0: 0.47 0.24 0.00 0.04 0.28 0.19
-6.8: 0.52 0.27 0.00 0.04 0.28 0.24
-6.6: 0.50 0.26 0.00 0.04 0.23 0.28
-6.4: 0.55 0.29 0.00 0.05 0.28 0.28
-6.2: 0.55 0.29 0.00 0.05 0.27 0.28
-6.0: 0.55 0.28 0.00 0.05 0.28 0.27
-5.8: 0.44 0.23 0.00 0.04 0.21 0.23
-5.6: 0.32 0.17 0.00 0.03 0.12 0.20
-5.4: 0.27 0.14 0.00 0.04 0.16 0.12
-5.2: 0.34 0.17 0.00 0.06 0.25 0.08
-5.0: 0.47 0.24 0.00 0.08 0.33 0.14
-4.8: 0.48 0.25 0.00 0.08 0.28 0.20
-4.6: 0.59 0.31 0.00 0.09 0.29 0.29
-4.4: 0.77 0.42 0.00 0.12 0.38 0.39
-4.2: 0.77 0.41 0.00 0.12 0.38 0.38
-4.0: 0.77 0.42 0.00 0.13 0.35 0.42
-3.8: 0.76 0.41 0.00 0.14 0.34 0.42
-3.6: 0.70 0.37 0.00 0.14 0.35 0.34
-3.4: 0.62 0.32 0.00 0.15 0.30 0.32
-3.2: 0.65 0.31 0.00 0.19 0.33 0.32
-3.0: 0.75 0.34 0.00 0.25 0.41 0.34
-2.8: 0.79 0.34 0.00 0.30 0.40 0.40
-2.6: 0.84 0.33 0.00 0.36 0.46 0.39
-2.4: 0.96 0.31 0.00 0.49 0.56 0.40
-2.2: 0.98 0.32 0.00 0.52 0.55 0.43
-2.0: 1.04 0.31 0.00 0.57 0.61 0.43
-1.8: 1.08 0.32 0.00 0.61 0.57 0.51
-1.6: 1.11 0.34 0.00 0.62 0.61 0.50
-1.4: 1.04 0.36 0.00 0.54 0.60 0.44
-1.2: 1.01 0.36 0.00 0.51 0.52 0.49
-1.0: 1.12 0.40 0.00 0.57 0.51 0.61
-0.8: 0.97 0.36 0.00 0.48 0.49 0.48
-0.6: 0.75 0.27 0.00 0.38 0.33 0.41
-0.4: 0.57 0.20 0.00 0.30 0.21 0.36
-0.2: 0.42 0.14 0.00 0.23 0.12 0.30
0.0: 0.11 0.04 0.00 0.06 0.05 0.07
0.8: 0.01 0.00 0.00 0.01 0.00 0.01
1.0: 0.10 0.01 0.00 0.07 0.00 0.10
1.2: 0.19 0.03 0.00 0.14 0.00 0.19
1.4: 0.26 0.05 0.00 0.18 0.00 0.26
1.6: 0.25 0.06 0.00 0.17 0.00 0.25
1.8: 0.13 0.03 0.00 0.08 0.00 0.13
2.0: 0.02 0.01 0.00 0.01 0.00 0.02
4.8: 0.01 0.00 0.00 0.00 0.01 0.00
5.0: 0.03 0.00 0.00 0.00 0.01 0.01
5.2: 0.03 0.00 0.00 0.00 0.01 0.01
5.4: 0.03 0.00 0.00 0.00 0.02 0.02
5.6: 0.03 0.00 0.00 0.00 0.02 0.01
5.8: 0.05 0.01 0.00 0.00 0.03 0.02
6.0: 0.07 0.01 0.00 0.00 0.04 0.03
6.2: 0.08 0.01 0.00 0.00 0.04 0.04
6.4: 0.16 0.02 0.03 0.00 0.09 0.06
6.6: 0.26 0.02 0.07 0.01 0.13 0.13
6.8: 0.33 0.03 0.10 0.01 0.16 0.17
7.0: 0.37 0.03 0.11 0.01 0.20 0.17
7.2: 0.37 0.03 0.10 0.01 0.18 0.19
7.4: 0.32 0.03 0.06 0.01 0.16 0.15
7.6: 0.29 0.03 0.06 0.00 0.14 0.16
7.8: 0.28 0.03 0.06 0.00 0.15 0.13
8.0: 0.38 0.04 0.09 0.01 0.20 0.18
8.2: 0.37 0.04 0.09 0.01 0.18 0.19
8.4: 0.44 0.05 0.12 0.01 0.22 0.22
8.6: 0.43 0.05 0.12 0.01 0.21 0.22
8.8: 0.39 0.05 0.07 0.01 0.20 0.19
9.0: 0.39 0.06 0.04 0.01 0.19 0.20
9.2: 0.37 0.06 0.04 0.01 0.19 0.18
9.4: 0.41 0.07 0.03 0.01 0.21 0.20
9.6: 0.41 0.07 0.03 0.01 0.21 0.20
9.8: 0.46 0.08 0.03 0.01 0.23 0.22
10.0: 0.41 0.07 0.03 0.01 0.20 0.21
10.2: 0.48 0.09 0.03 0.01 0.26 0.22
10.4: 0.52 0.11 0.02 0.01 0.26 0.27
10.6: 0.47 0.10 0.02 0.01 0.23 0.24
10.8: 0.46 0.10 0.02 0.01 0.23 0.23
11.0: 0.42 0.09 0.02 0.01 0.20 0.22
11.2: 0.30 0.07 0.01 0.01 0.13 0.17

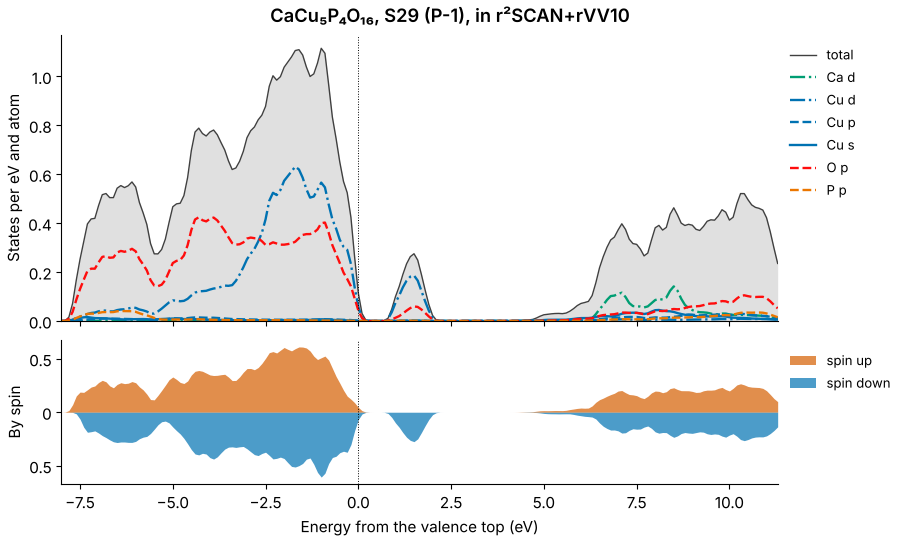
Density of states of S29, smeared by 0.1 eV. The gap on the k-mesh is 0.95 eV. The valence top has most weight on O p, and the conduction bottom on Cu d. No bands along a path were calculated for this cell of 52 atoms.

S35, an ordered state, has 52 atoms in the cell that was calculated.
Its relaxation, from the learned potential's structure, with the volume in Å³/atom, the pressure in GPa, the largest force in eV/Å and the energy in meV/atom above the last step's:
11.028 +0.55 0.283 +0.68
10.973 -0.08 0.063 +0.06
10.972 +0.04 0.035 0.00
Relaxed:
P-1; a 5.761, b 6.709, c 15.306, α 94.7, β 92.1, γ 104.2
Ca 2i 0.649 0.244 0.097
Cu 2i 0.908 0.994 0.825
Cu 2i 0.387 0.248 0.573
Cu 2i 0.656 0.312 0.896
Cu 2i 0.239 0.114 0.376
Cu 2i 0.866 0.482 0.328
P 2i 0.847 0.734 0.005
P 2i 0.134 0.779 0.497
P 2i 0.345 0.459 0.260
P 2i 0.369 0.985 0.742
O 2i 0.036 0.787 0.084
O 2i 0.747 0.497 0.000
O 2i 0.250 0.013 0.489
O 2i 0.032 0.211 0.081
O 2i 0.647 0.845 0.019
O 2i 0.324 0.659 0.491
O 2i 0.533 0.517 0.339
O 2i 0.443 0.948 0.176
O 2i 0.234 0.223 0.264
O 2i 0.499 0.982 0.343
O 2i 0.155 0.578 0.267
O 2i 0.467 0.491 0.172
O 2i 0.056 0.286 0.582
O 2i 0.014 0.753 0.585
O 2i 0.261 0.756 0.755
O 2i 0.179 0.107 0.750
Ca has 6 O at 2.30–2.48 Å; Cu has 4 or 5 O at 1.90–2.29 Å (uncounted ones from 2.30); P has 4 O at 1.51–1.59 Å.
By those neighbours, no two Ca share an anion; the Cu polyhedra share corners and edges with one another and form isolated groups; no two P share an anion. All the bonds between cations and anions together form a three-dimensional network.

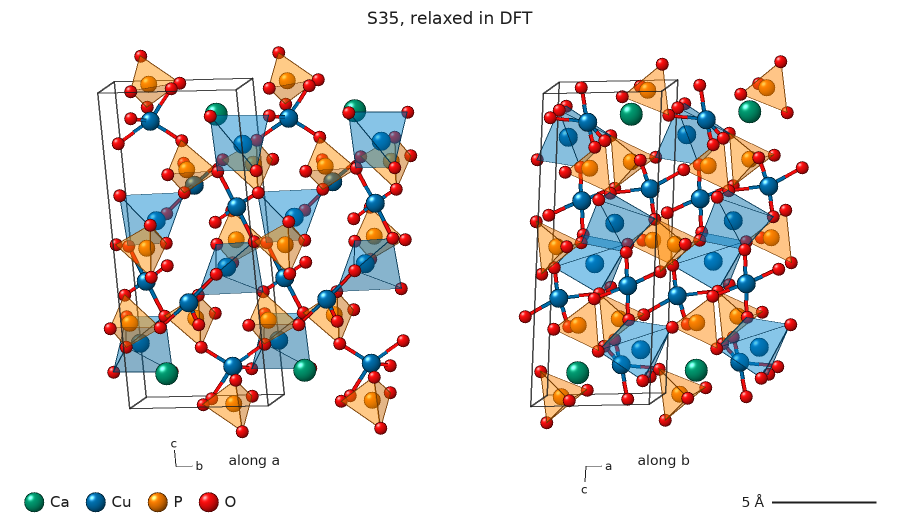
S35, relaxed in DFT, seen along a (left) and along b (right), with its conventional cell outlined. Polyhedra are drawn round Cu and P where four to nine neighbours enclose it, and the bonds of Ca are left out.

Volume 10.97 Å³/atom. Energy +7.1 meV/atom above DFT's lowest, where the learned potential had +7.2 above its own lowest of these.
On the final k-mesh, 4×4×2, the largest force is 0.034 eV/Å.
The gap is 0.92 eV, and the smallest direct one 0.96 eV.
The valence top lies at k = (0.250, 0.500, 0.000) in the calculated cell's axes in the up spin, and is 58% O p and 41% Cu d. Its inverse masses along x, y and z are 0.39, 0.26 and 0.16 per electron mass.
The conduction bottom lies at k = (0.000, 0.000, 0.500) in the calculated cell's axes in the down spin, and is 82% Cu d, 12% O p and 4% O s. Its inverse masses along x, y and z are 0.07, 0.18 and 0.38 per electron mass.
The net moment's size is 10.00 μB for the 52 atoms, with O 0.02 to 0.13 and Cu 0.66 to 0.71 in the atoms' spheres.
The relaxation and the bands in r²SCAN+rVV10 took 8165 s on 16 CPU cores (AMD EPYC).
The density of states per eV and atom, smeared by 0.1 eV, against the energy in eV from the valence top. An orbital's share counts only what lies in the atoms' spheres. Energies with no states are left out. Columns: total, O p, Ca d, Cu d, up, down.
-7.8: 0.01 0.00 0.00 0.00 0.01 0.00
-7.6: 0.10 0.05 0.00 0.01 0.10 0.01
-7.4: 0.28 0.15 0.00 0.02 0.18 0.10
-7.2: 0.49 0.25 0.00 0.03 0.29 0.19
-7.0: 0.56 0.28 0.00 0.05 0.32 0.24
-6.8: 0.54 0.28 0.00 0.04 0.28 0.25
-6.6: 0.57 0.29 0.00 0.05 0.29 0.28
-6.4: 0.58 0.30 0.00 0.05 0.28 0.30
-6.2: 0.54 0.28 0.00 0.05 0.23 0.31
-6.0: 0.46 0.24 0.00 0.04 0.21 0.25
-5.8: 0.38 0.20 0.00 0.04 0.20 0.18
-5.6: 0.30 0.16 0.00 0.04 0.12 0.18
-5.4: 0.21 0.11 0.00 0.03 0.11 0.10
-5.2: 0.36 0.18 0.00 0.07 0.28 0.08
-5.0: 0.46 0.23 0.00 0.08 0.35 0.11
-4.8: 0.55 0.29 0.00 0.08 0.32 0.23
-4.6: 0.65 0.35 0.00 0.09 0.29 0.36
-4.4: 0.77 0.41 0.00 0.11 0.35 0.42
-4.2: 0.76 0.41 0.00 0.12 0.40 0.37
-4.0: 0.75 0.41 0.00 0.12 0.36 0.38
-3.8: 0.69 0.38 0.00 0.12 0.27 0.42
-3.6: 0.68 0.37 0.00 0.13 0.34 0.35
-3.4: 0.62 0.33 0.00 0.13 0.32 0.30
-3.2: 0.59 0.29 0.00 0.16 0.31 0.28
-3.0: 0.73 0.32 0.00 0.25 0.41 0.32
-2.8: 0.91 0.37 0.00 0.35 0.48 0.42
-2.6: 0.95 0.36 0.00 0.41 0.50 0.44
-2.4: 0.93 0.34 0.00 0.44 0.49 0.44
-2.2: 0.95 0.31 0.00 0.50 0.52 0.44
-2.0: 0.94 0.30 0.00 0.51 0.54 0.41
-1.8: 1.02 0.31 0.00 0.56 0.61 0.41
-1.6: 1.19 0.35 0.00 0.68 0.65 0.55
-1.4: 1.11 0.37 0.00 0.59 0.61 0.50
-1.2: 1.02 0.37 0.00 0.51 0.56 0.46
-1.0: 1.02 0.36 0.00 0.52 0.54 0.47
-0.8: 0.92 0.32 0.00 0.49 0.46 0.46
-0.6: 0.82 0.28 0.00 0.45 0.31 0.51
-0.4: 0.60 0.20 0.00 0.33 0.19 0.41
-0.2: 0.40 0.13 0.00 0.23 0.12 0.28
0.0: 0.15 0.06 0.00 0.08 0.07 0.08
0.2: 0.01 0.00 0.00 0.00 0.00 0.00
0.8: 0.02 0.00 0.00 0.01 0.00 0.02
1.0: 0.11 0.01 0.00 0.08 0.00 0.11
1.2: 0.17 0.03 0.00 0.12 0.00 0.17
1.4: 0.21 0.04 0.00 0.14 0.00 0.21
1.6: 0.22 0.05 0.00 0.15 0.00 0.22
1.8: 0.18 0.04 0.00 0.12 0.00 0.18
2.0: 0.06 0.02 0.00 0.04 0.00 0.06
4.8: 0.01 0.00 0.00 0.00 0.01 0.00
5.0: 0.02 0.00 0.00 0.00 0.01 0.01
5.2: 0.03 0.00 0.00 0.00 0.02 0.01
5.4: 0.04 0.00 0.00 0.00 0.02 0.02
5.6: 0.04 0.00 0.00 0.00 0.02 0.02
5.8: 0.04 0.00 0.00 0.00 0.02 0.02
6.0: 0.06 0.01 0.00 0.00 0.04 0.02
6.2: 0.11 0.01 0.01 0.00 0.06 0.05
6.4: 0.21 0.02 0.06 0.00 0.11 0.10
6.6: 0.30 0.02 0.11 0.00 0.16 0.15
6.8: 0.38 0.03 0.15 0.01 0.19 0.19
7.0: 0.30 0.03 0.10 0.01 0.16 0.15
7.2: 0.36 0.03 0.10 0.01 0.18 0.18
7.4: 0.29 0.03 0.05 0.01 0.15 0.15
7.6: 0.30 0.03 0.04 0.01 0.16 0.14
7.8: 0.33 0.03 0.06 0.00 0.16 0.17
8.0: 0.35 0.04 0.09 0.00 0.18 0.17
8.2: 0.34 0.04 0.08 0.00 0.16 0.18
8.4: 0.35 0.04 0.08 0.00 0.18 0.17
8.6: 0.40 0.05 0.08 0.01 0.20 0.20
8.8: 0.36 0.05 0.05 0.01 0.17 0.18
9.0: 0.41 0.06 0.05 0.01 0.22 0.20
9.2: 0.44 0.07 0.04 0.01 0.22 0.22
9.4: 0.42 0.07 0.04 0.01 0.20 0.21
9.6: 0.42 0.07 0.03 0.01 0.21 0.20
9.8: 0.41 0.07 0.02 0.01 0.20 0.21
10.0: 0.42 0.08 0.02 0.01 0.22 0.20
10.2: 0.45 0.09 0.02 0.01 0.23 0.23
10.4: 0.49 0.10 0.02 0.01 0.26 0.23
10.6: 0.58 0.12 0.02 0.01 0.29 0.29

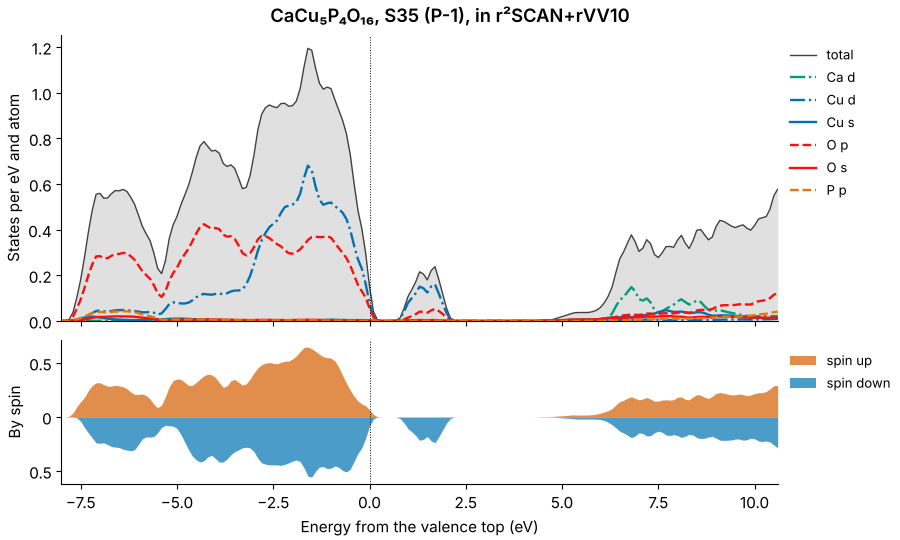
Density of states of S35, smeared by 0.1 eV. The gap on the k-mesh is 0.92 eV. The valence top has most weight on O p, and the conduction bottom on Cu d. No bands along a path were calculated for this cell of 52 atoms.

S42, an ordered state, has 52 atoms in the cell that was calculated.
Relaxed:
P-1; a 5.020, b 6.231, c 18.509, α 87.2, β 87.5, γ 88.1
Ca 2i 0.429 0.512 0.753
Cu 2i 0.554 0.664 0.441
Cu 2i 0.929 0.848 0.688
Cu 1b 0.000 0.000 0.500
Cu 2i 0.391 0.655 0.943
Cu 2i 0.006 0.869 0.186
Cu 1a 0.000 0.000 0.000
P 2i 0.478 0.843 0.591
P 2i 0.030 0.657 0.347
P 2i 0.490 0.846 0.092
P 2i 0.912 0.645 0.851
O 2i 0.372 0.803 0.668
O 2i 0.130 0.685 0.421
O 2i 0.433 0.653 0.543
O 2i 0.106 0.849 0.292
O 2i 0.782 0.888 0.590
O 2i 0.722 0.647 0.347
O 2i 0.321 0.037 0.555
O 2i 0.155 0.455 0.312
O 2i 0.547 0.807 0.171
O 2i 0.000 0.663 0.928
O 2i 0.555 0.654 0.044
O 2i 0.033 0.825 0.796
O 2i 0.187 0.907 0.087
O 2i 0.608 0.666 0.848
O 2i 0.339 0.968 0.943
O 2i 0.022 0.436 0.819
Ca has 6 O at 2.28–2.39 Å; Cu has 4 or 5 O at 1.91–2.25 Å; P has 4 O at 1.50–1.59 Å.
By those neighbours, no two Ca share an anion; the Cu polyhedra share corners and edges with one another and form a three-dimensional network; no two P share an anion. All the bonds between cations and anions together form a three-dimensional network.
Volume 11.10 Å³/atom. Energy +11.4 meV/atom above DFT's lowest, where the learned potential had +7.8 above its own lowest of these.
On the final k-mesh, 5×4×2, the largest force is 0.056 eV/Å.
The gap is 0.45 eV, and the smallest direct one 0.58 eV.
The valence top lies at k = (0.400, 0.500, 0.500) in the calculated cell's axes in the down spin, and is 64% Cu d and 32% O p. Its inverse masses along x, y and z are 0.63, 0.31 and 0.01 per electron mass.
The conduction bottom lies at k = (0.400, 0.000, 0.000) in the calculated cell's axes in the down spin, and is 85% Cu d, 9% O p and 4% O s. Its inverse masses along x, y and z are 0.08, 1.16 and 0.32 per electron mass.
The net moment's size is 10.00 μB for the 52 atoms, with O 0.02 to 0.14 and Cu 0.69 to 0.71 in the atoms' spheres.
The relaxation and the bands in r²SCAN+rVV10 took 9713 s on 16 CPU cores (AMD EPYC).

S44, an ordered state, has 52 atoms in the cell that was calculated.
Its relaxation, from the learned potential's structure, with the volume in Å³/atom, the pressure in GPa, the largest force in eV/Å and the energy in meV/atom above the last step's:
11.221 +0.47 0.294 +0.65
11.157 -0.10 0.040 +0.04
11.152 +0.10 0.030 0.00
Relaxed:
P-1; a 5.346, b 7.313, c 15.535, α 78.2, β 89.7, γ 77.5
Ca 2i 0.201 0.794 0.176
Cu 2i 0.240 0.766 0.624
Cu 2i 0.255 0.533 0.391
Cu 2i 0.296 0.942 0.373
Cu 2i 0.199 0.545 0.876
Cu 2i 0.320 0.906 0.899
P 2i 0.289 0.340 0.719
P 2i 0.838 0.814 0.481
P 2i 0.337 0.297 0.234
P 2i 0.817 0.806 0.983
O 2i 0.437 0.729 0.319
O 2i 0.696 0.653 0.500
O 2i 0.141 0.523 0.657
O 2i 0.422 0.347 0.322
O 2i 0.893 0.251 0.557
O 2i 0.137 0.187 0.733
O 2i 0.667 0.988 0.419
O 2i 0.902 0.873 0.568
O 2i 0.410 0.747 0.815
O 2i 0.691 0.638 0.009
O 2i 0.150 0.471 0.182
O 2i 0.377 0.375 0.808
O 2i 0.931 0.249 0.066
O 2i 0.224 0.119 0.257
O 2i 0.639 0.974 0.919
O 2i 0.892 0.878 0.064
Ca has 6 O at 2.29–2.47 Å; Cu has 4 or 5 O at 1.89–2.22 Å; P has 4 O at 1.50–1.59 Å.
By those neighbours, no two Ca share an anion; the Cu polyhedra share corners and edges with one another and form isolated groups and sheets; no two P share an anion. All the bonds between cations and anions together form a three-dimensional network.

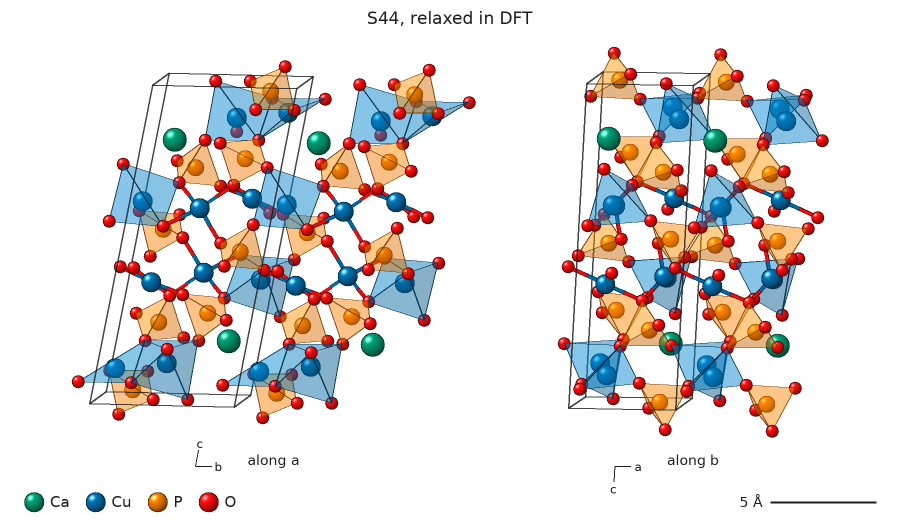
S44, relaxed in DFT, seen along a (left) and along b (right), with its conventional cell outlined. Polyhedra are drawn round Cu and P where four to nine neighbours enclose it, and the bonds of Ca are left out.

Volume 11.15 Å³/atom. Energy +8.4 meV/atom above DFT's lowest, where the learned potential had +7.9 above its own lowest of these.
On the final k-mesh, 5×4×2, the largest force is 0.047 eV/Å.
The gap is 0.85 eV, and direct to within 0.005 eV.
The valence top lies at k = (0.000, 0.000, 0.000) in the calculated cell's axes in the down spin, and is 69% Cu d and 28% O p. Its inverse masses along x, y and z are 0.15, 0.09 and 0.08 per electron mass.
The conduction bottom lies at k = (0.000, 0.250, 0.500) in the calculated cell's axes in the down spin, and is 82% Cu d, 11% O p and 4% O s. Its inverse masses along x, y and z are 0.17, 0.45 and 0.04 per electron mass.
The net moment's size is 10.00 μB for the 52 atoms, with O 0.02 to 0.13 and Cu 0.66 to 0.71 in the atoms' spheres.
The relaxation and the bands in r²SCAN+rVV10 took 8985 s on 16 CPU cores (AMD EPYC).
The density of states per eV and atom, smeared by 0.1 eV, against the energy in eV from the valence top. An orbital's share counts only what lies in the atoms' spheres. Energies with no states are left out. Columns: total, O p, Ca d, Cu d, up, down.
-7.8: 0.03 0.01 0.00 0.00 0.03 0.00
-7.6: 0.16 0.08 0.00 0.01 0.13 0.03
-7.4: 0.35 0.18 0.00 0.03 0.23 0.12
-7.2: 0.44 0.23 0.00 0.03 0.22 0.21
-7.0: 0.49 0.25 0.00 0.04 0.28 0.21
-6.8: 0.55 0.28 0.00 0.05 0.33 0.22
-6.6: 0.61 0.31 0.00 0.05 0.31 0.30
-6.4: 0.57 0.29 0.00 0.05 0.28 0.29
-6.2: 0.55 0.29 0.00 0.05 0.23 0.32
-6.0: 0.46 0.24 0.00 0.04 0.20 0.27
-5.8: 0.34 0.18 0.00 0.03 0.16 0.17
-5.6: 0.28 0.14 0.00 0.03 0.12 0.16
-5.4: 0.28 0.14 0.00 0.05 0.18 0.10
-5.2: 0.36 0.18 0.00 0.07 0.29 0.07
-5.0: 0.47 0.24 0.00 0.07 0.31 0.16
-4.8: 0.56 0.30 0.00 0.08 0.30 0.27
-4.6: 0.68 0.36 0.00 0.10 0.33 0.35
-4.4: 0.73 0.39 0.00 0.11 0.34 0.38
-4.2: 0.73 0.40 0.00 0.12 0.38 0.36
-4.0: 0.75 0.41 0.00 0.12 0.36 0.39
-3.8: 0.72 0.39 0.00 0.13 0.33 0.39
-3.6: 0.70 0.37 0.00 0.14 0.33 0.37
-3.4: 0.66 0.34 0.00 0.16 0.36 0.30
-3.2: 0.70 0.34 0.00 0.21 0.34 0.36
-3.0: 0.78 0.34 0.00 0.28 0.40 0.38
-2.8: 0.78 0.32 0.00 0.31 0.42 0.36
-2.6: 0.85 0.31 0.00 0.39 0.46 0.39
-2.4: 1.01 0.31 0.00 0.54 0.63 0.38
-2.2: 1.02 0.33 0.00 0.53 0.55 0.47
-2.0: 1.07 0.33 0.00 0.58 0.57 0.50
-1.8: 1.11 0.33 0.00 0.63 0.62 0.49
-1.6: 1.11 0.35 0.00 0.61 0.59 0.52
-1.4: 0.99 0.35 0.00 0.49 0.54 0.44
-1.2: 1.06 0.39 0.00 0.52 0.55 0.51
-1.0: 1.04 0.38 0.00 0.53 0.46 0.58
-0.8: 0.91 0.33 0.00 0.46 0.41 0.50
-0.6: 0.71 0.26 0.00 0.36 0.33 0.38
-0.4: 0.45 0.16 0.00 0.23 0.22 0.23
-0.2: 0.36 0.12 0.00 0.19 0.13 0.22
0.0: 0.17 0.05 0.00 0.10 0.02 0.14
0.2: 0.01 0.00 0.00 0.01 0.00 0.01
0.8: 0.04 0.01 0.00 0.03 0.00 0.04
1.0: 0.12 0.02 0.00 0.09 0.00 0.12
1.2: 0.14 0.03 0.00 0.10 0.00 0.14
1.4: 0.24 0.05 0.00 0.16 0.00 0.24
1.6: 0.24 0.05 0.00 0.16 0.00 0.24
1.8: 0.16 0.04 0.00 0.10 0.00 0.16
2.0: 0.02 0.00 0.00 0.01 0.00 0.02
4.6: 0.01 0.00 0.00 0.00 0.00 0.00
4.8: 0.02 0.00 0.00 0.00 0.01 0.00
5.0: 0.03 0.00 0.00 0.00 0.01 0.01
5.2: 0.03 0.00 0.00 0.00 0.01 0.01
5.4: 0.03 0.00 0.00 0.00 0.01 0.01
5.6: 0.04 0.00 0.00 0.00 0.02 0.01
5.8: 0.06 0.01 0.00 0.00 0.04 0.03
6.0: 0.07 0.01 0.00 0.00 0.03 0.04
6.2: 0.09 0.01 0.00 0.00 0.05 0.04
6.4: 0.12 0.01 0.01 0.00 0.06 0.06
6.6: 0.24 0.02 0.06 0.00 0.14 0.11
6.8: 0.44 0.04 0.13 0.01 0.23 0.21
7.0: 0.47 0.04 0.14 0.01 0.23 0.24
7.2: 0.36 0.03 0.11 0.01 0.17 0.19
7.4: 0.28 0.03 0.06 0.00 0.14 0.14
7.6: 0.26 0.03 0.04 0.00 0.14 0.12
7.8: 0.29 0.03 0.05 0.01 0.15 0.14
8.0: 0.35 0.04 0.08 0.01 0.18 0.17
8.2: 0.38 0.04 0.10 0.00 0.19 0.19
8.4: 0.37 0.04 0.09 0.00 0.18 0.19
8.6: 0.33 0.04 0.07 0.00 0.17 0.16
8.8: 0.41 0.05 0.07 0.01 0.21 0.20
9.0: 0.45 0.06 0.07 0.01 0.23 0.22
9.2: 0.43 0.07 0.05 0.01 0.22 0.21
9.4: 0.43 0.07 0.04 0.01 0.21 0.22
9.6: 0.43 0.07 0.03 0.01 0.22 0.21
9.8: 0.44 0.08 0.03 0.01 0.22 0.21
10.0: 0.43 0.08 0.03 0.01 0.22 0.21
10.2: 0.49 0.10 0.03 0.01 0.25 0.24
10.4: 0.53 0.11 0.02 0.01 0.27 0.26
10.6: 0.58 0.12 0.03 0.01 0.29 0.29
10.8: 0.56 0.12 0.03 0.01 0.27 0.29

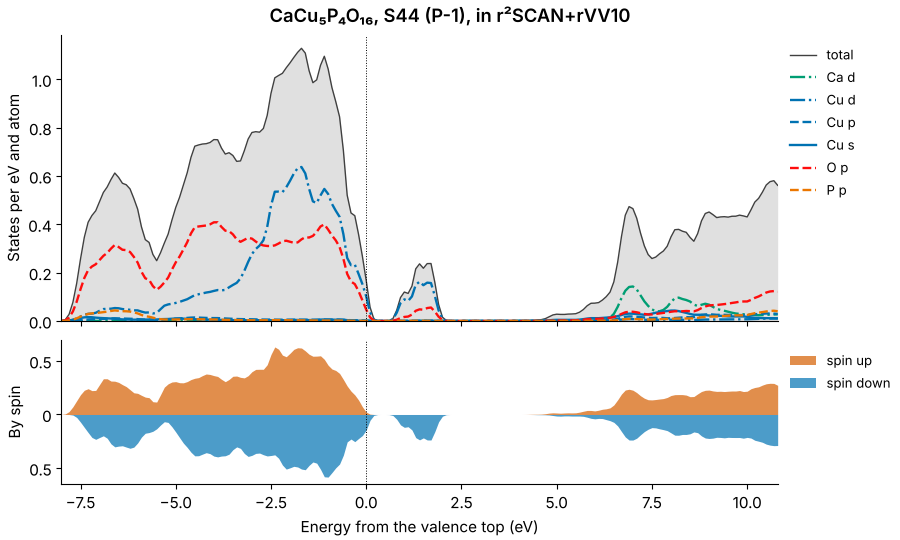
Density of states of S44, smeared by 0.1 eV. The gap on the k-mesh is 0.85 eV. The valence top has most weight on Cu d, and the conduction bottom on Cu d. No bands along a path were calculated for this cell of 52 atoms.

S449, an ordered state, has 26 atoms in the cell that was calculated.
Relaxed:
P-1; a 5.151, b 7.541, c 8.213, α 89.5, β 88.0, γ 88.8
Ca 1h 0.500 0.500 0.500
Cu 1a 0.000 0.000 0.000
Cu 2i 0.176 0.080 0.376
Cu 2i 0.350 0.401 0.881
P 2i 0.967 0.292 0.714
P 2i 0.553 0.186 0.192
O 2i 0.687 0.352 0.715
O 2i 0.837 0.128 0.183
O 2i 0.061 0.229 0.884
O 2i 0.469 0.238 0.370
O 2i 0.012 0.142 0.587
O 2i 0.513 0.351 0.081
O 2i 0.156 0.446 0.679
O 2i 0.359 0.038 0.160
Ca has 6 O at 2.26–2.31 Å; Cu has 4 to 6 O at 1.90–2.33 Å (uncounted ones from 2.42); P has 4 O at 1.50–1.56 Å.
By those neighbours, no two Ca share an anion; the Cu polyhedra share corners and edges with one another and form sheets; no two P share an anion. All the bonds between cations and anions together form a three-dimensional network.
Volume 12.26 Å³/atom. Energy +33.1 meV/atom above DFT's lowest, where the learned potential had +22.1 above its own lowest of these.
On the final k-mesh, 5×3×3, the largest force is 0.027 eV/Å.
The gap is 0.78 eV, and the smallest direct one 0.88 eV.
The valence top lies at Z in the down spin, and is 73% Cu d and 24% O p. Its inverse masses along x, y and z are 0.23, 0.21 and 0.12 per electron mass.
The conduction bottom lies at Γ in the down spin, and is 79% Cu d and 16% O p. Its inverse masses along x, y and z are 0.32, 0.48 and 0.29 per electron mass.
The net moment's size is 5.00 μB for the 26 atoms, with O 0.02 to 0.13 and Cu 0.65 to 0.73 in the atoms' spheres.
The relaxation and the bands in r²SCAN+rVV10 took 11152 s on 16 CPU cores (Intel(R) Xeon(R) Processor).

S47, an ordered state, has 26 atoms in the cell that was calculated.
Relaxed:
P1; a 4.967, b 6.249, c 9.278, α 93.1, β 92.2, γ 90.2
Ca 0.077 0.001 0.002
Cu 0.493 0.644 0.873
Cu 0.985 0.162 0.617
Cu 0.523 0.366 0.127
Cu 0.130 0.841 0.387
Cu 0.514 0.487 0.505
P 0.018 0.661 0.682
P 0.540 0.156 0.799
P 0.006 0.345 0.318
P 0.618 0.852 0.197
O 0.448 0.340 0.909
O 0.959 0.848 0.584
O 0.483 0.669 0.092
O 0.063 0.151 0.412
O 0.325 0.608 0.677
O 0.852 0.156 0.809
O 0.702 0.405 0.324
O 0.923 0.821 0.193
O 0.428 0.948 0.854
O 0.429 0.189 0.648
O 0.542 0.059 0.122
O 0.518 0.849 0.348
O 0.938 0.703 0.837
O 0.858 0.465 0.612
O 0.073 0.300 0.162
O 0.183 0.530 0.388
Ca has 6 O at 2.28–2.54 Å; Cu has 4 or 5 O at 1.92–2.28 Å (uncounted ones from 2.31); P has 4 O at 1.51–1.59 Å.
By those neighbours, no two Ca share an anion; the Cu polyhedra share corners and edges with one another and form sheets; no two P share an anion. All the bonds between cations and anions together form a three-dimensional network.
Volume 11.05 Å³/atom. Energy +11.5 meV/atom above DFT's lowest, where the learned potential had +8.2 above its own lowest of these.
On the final k-mesh, 5×4×3, the largest force is 0.054 eV/Å.
The gap is 0.45 eV, and the smallest direct one 0.56 eV.
The valence top lies at R_2 in the down spin, and is 64% Cu d and 33% O p. Its inverse masses along x, y and z are 0.81, 0.22 and 0.03 per electron mass.
The conduction bottom lies at T_2 in the down spin, and is 85% Cu d, 9% O p and 4% O s. Its inverse masses along x, y and z are 0.09, 1.14 and 0.42 per electron mass.
The net moment's size is 5.00 μB for the 26 atoms, with O 0.02 to 0.14 and Cu 0.69 to 0.72 in the atoms' spheres.
The relaxation and the bands in r²SCAN+rVV10 took 2342 s on 16 CPU cores (AMD EPYC).

S685, an ordered state, has 26 atoms in the cell that was calculated.
Relaxed:
P1; a 4.624, b 4.642, c 15.067, α 92.8, β 90.7, γ 111.1
Ca 0.808 0.809 0.752
Cu 0.880 0.708 0.549
Cu 0.516 0.178 0.936
Cu 0.364 0.645 0.431
Cu 0.032 0.696 0.070
Cu 0.199 0.168 0.250
P 0.129 0.529 0.879
P 0.504 0.082 0.615
P 0.639 0.090 0.128
P 0.759 0.249 0.374
O 0.326 0.923 0.693
O 0.920 0.345 0.802
O 0.963 0.392 0.297
O 0.679 0.431 0.125
O 0.936 0.425 0.460
O 0.465 0.918 0.039
O 0.321 0.941 0.525
O 0.963 0.399 0.967
O 0.458 0.521 0.878
O 0.571 0.433 0.621
O 0.441 0.290 0.366
O 0.959 0.054 0.134
O 0.822 0.041 0.613
O 0.157 0.871 0.877
O 0.720 0.910 0.380
O 0.431 0.935 0.203
Ca has 8 O at 2.39–2.62 Å; Cu has 4 O at 1.87–2.02 Å; P has 4 O at 1.51–1.58 Å.
By those neighbours, the Ca polyhedra share corners with one another and form sheets; the Cu polyhedra share corners and edges with one another and form chains; no two P share an anion. All the bonds between cations and anions together form a three-dimensional network.
Volume 11.59 Å³/atom. Energy +30.0 meV/atom above DFT's lowest, where the learned potential had +34.1 above its own lowest of these.
On the final k-mesh, 6×5×2, the largest force is 0.021 eV/Å.
The gap is 1.01 eV, and the smallest direct one 1.55 eV.
The valence top lies at R_2 in the up spin, and is 63% O p and 35% Cu d. Its inverse masses along x, y and z are 0.29, 0.51 and 0.02 per electron mass.
The conduction bottom lies at V_2 in the down spin, and is 79% Cu d, 15% O p and 4% O s. Its inverse masses along x, y and z are 0.28, 0.42 and 0.12 per electron mass.
The net moment's size is 5.00 μB for the 26 atoms, with O 0.02 to 0.13 and Cu 0.65 to 0.67 in the atoms' spheres.
The relaxation and the bands in r²SCAN+rVV10 took 2248 s on 16 CPU cores (AMD EPYC).
